# Field gradients and hyperfine fields at the nuclei: K3CrB2O6, polymorph S2

The nominal charges in K3CrB2O6 are K +1, Cr +3, B +3 and O -2.

A nucleus with a spin above 1/2 isn't spherical, so its energy depends on its direction in the gradient of the electric field at its site. That gradient is a traceless tensor, zero at a cubic site, and comes mostly from the atom's own p and d electrons close to the nucleus. It is therefore a sensitive mark of how a site is bonded. Its principal values are ordered so that |Vxx| ≤ |Vyy| ≤ |Vzz|, and it is described by Vzz and the asymmetry η = |Vxx − Vyy|/|Vzz|. The sign of Vzz means little where η is near 1.

VASP finds the tensor from the all-electron density that the PAW method rebuilds inside each atom. The structures are held as they were relaxed in r²SCAN+rVV10, and the dispersion term, which hardly touches the density, is left out here. Each run is made in r²SCAN+U and again in LAK, a meta-GGA of another design, and the difference is the error bar. Each functional has its own zero of total energy, so the two energies can't be compared. The bar shows how far a value hangs on the functional, and leaves out the error of the structure, vibrations and spin–orbit coupling. Like atoms' values are averaged. A gradient under 0.005×10²¹ V/m² is within the numerical noise, and gets no η or coupling.

The coupling C_Q = eQVzz/h sets the levels of H = h C_Q [3Iz² − I(I + 1) + η(Ix² − Iy²)]/(4I(2I − 1)), whose transitions in no magnetic field are the lines of quadrupole resonance. Nuclear constants, which are inputs: ¹¹B, spin 3/2, Q = 40.59 mb; ¹⁷O, spin 5/2, Q = -25.6 mb; ³⁹K, spin 3/2, Q = 60.3 mb; ⁵³Cr, spin 3/2, Q = -150 mb.

In a magnet, the spin density at and around a nucleus gives it a field. The contact part has a share from the valence electrons and one from the core, which their exchange polarises. VASP estimates the core's share afterwards, and in PBE whatever the valence's functional. The field at an ion with a large moment also hangs strongly on how exchange is treated, so it is far less sure than the change between two meta-GGAs says. The core here is only what the PAW file freezes, so a semicore s shell that the file treats as valence counts in the valence share. The two shares have opposite signs at an ion with a large moment. The dipolar part, from the spin density round the nucleus, is a traceless tensor, of which the principal value of largest size is given. The orbital part is left out.

Polymorph S2 has the space group Cc and 24 atoms in its cell.

Spins in S2 are parallel (ferromagnetic), as relaxed, which need not be the lowest order; in KCrO2 are parallel (ferromagnetic), as relaxed, which need not be the lowest order. U − J is 2.2 eV on Cr (set by HSE06's moment), in r²SCAN and LAK alike. The orbitals' filling isn't controlled, so a shell that can be filled in several ways need not be in the lowest, or in the same one in every run.

For reference, KBO2 and KCrO2 are relaxed in the same way and put through the same calculation. They made up the lowest mixture of competing phases at 0 K in the learned potential of the structure search. DFT may favour another mixture, so a sample that split could hold other phases, with other spectra.

## K3CrB2O6, polymorph S2

Within 0.02 Å its space group is Cc, and its cell of 24 atoms has these vectors in Å, which fix x, y and z: a₁ = (6.0066, 0.0000, 0.0035); a₂ = (-2.9354, 0.0000, 6.1421); a₃ = (3.0033, -8.7046, 0.0018). Each atom's number in VASP's tables for this cell (a supercell has its own), its site and its fractional coordinates are:

```
  1 B1    0.90609 0.96575 0.02144
  2 B1    0.92753 0.46575 0.97856
  3 B2    0.28676 0.43389 0.50200
  4 B2    0.78876 0.93389 0.49800
  5 O1    0.17167 0.50408 0.87639
  6 O2    0.77476 0.00839 0.64443
  7 O2    0.41919 0.50839 0.35557
  8 O1    0.04806 0.00408 0.12361
  9 O3    0.07353 0.47080 0.59343
 10 O4    0.73214 0.32345 0.91722
 11 O3    0.66695 0.97080 0.40657
 12 O4    0.64936 0.82345 0.08278
 13 O5    0.33719 0.29695 0.57314
 14 O6    0.01542 0.04719 0.87642
 15 O5    0.91033 0.79695 0.42686
 16 O6    0.89184 0.54719 0.12358
 17 K1    0.33177 0.42005 0.08491
 18 K2    0.23486 0.89543 0.61546
 19 K3    0.65875 0.56450 0.73412
 20 K1    0.41668 0.92005 0.91509
 21 K2    0.85032 0.39543 0.38454
 22 K3    0.39287 0.06450 0.26588
 23 Cr1   0.75510 0.76033 0.25317
 24 Cr1   0.00827 0.26033 0.74683
```

| Site | Atoms in the cell | Neighbours (within 1.2 times either atom's nearest, as they are or scaled by covalent radii, with no atom but hydrogen between; a cation among anions lists only those) |
| --- | --- | --- |
| B1 | 2 | 3 O at 1.36–1.39 Å |
| B2 | 2 | 3 O at 1.36–1.39 Å |
| O1 | 2 | 1 B at 1.39 Å; 1 Cr at 1.99 Å; 3 K at 2.60–2.66 Å |
| O2 | 2 | 1 B at 1.36 Å; 1 Cr at 2.03 Å; 2 K at 2.65–2.97 Å |
| O3 | 2 | 1 B at 1.39 Å; 1 Cr at 1.98 Å; 3 K at 2.56–2.71 Å |
| O4 | 2 | 1 B at 1.39 Å; 1 Cr at 2.03 Å; 3 K at 2.58–2.76 Å |
| O5 | 2 | 1 B at 1.39 Å; 1 Cr at 2.04 Å; 4 K at 2.59–3.03 Å |
| O6 | 2 | 1 B at 1.36 Å; 1 Cr at 2.03 Å; 1 K at 2.64 Å; 1 K at 3.02 Å |
| K1 | 2 | 6 O at 2.58–3.02 Å |
| K2 | 2 | 5 O at 2.56–2.83 Å |
| K3 | 2 | 6 O at 2.66–3.03 Å |
| Cr1 | 2 | 6 O at 1.98–2.04 Å |

The main run is in r²SCAN+U, on a 5×4×3 mesh of k-points. Its settings, its last cycles and its gradients are:

```
ENCUT = 600
LASPH = True
EDIFF = 4.8e-06
ISMEAR = 0
SIGMA = 0.03
ISPIN = 2
LDAU = True
LDAUL = -1 -1 -1 2
LDAUU = 0.0 0.0 0.0 2.2
METAGGA = R2SCAN
LEFG = True
LHYPERFINE = True
NGYROMAG = 1 1 1 1

       N       E                     dE             d eps       ncg     rms          rms(c)
DAV:  16    -0.240500195590E+03   -0.27942E-04   -0.35311E-04 23808   0.137E-01    0.402E-02
DAV:  17    -0.240500243755E+03   -0.48165E-04   -0.79629E-05 22872   0.747E-02    0.261E-02
DAV:  18    -0.240500243947E+03   -0.19209E-06   -0.10689E-05 12176   0.479E-02
   1 F= -.24050024E+03 E0= -.24050024E+03  d E =-.203184E-42  mag=     6.0003

Electric field gradients (V/A^2)
---------------------------------------------------------------------
 ion       V_xx      V_yy      V_zz      V_xy      V_xz      V_yz
---------------------------------------------------------------------
   1      -1.896    -9.507    11.403     7.267   -15.633   -12.727
   2      -1.897    -9.506    11.403    -7.264   -15.633    12.727
   3      -4.061    -8.750    12.811    -7.516    14.362   -13.650
   4      -4.062    -8.750    12.811     7.517    14.363    13.649
   5      -1.412     6.132    -4.720    37.871     0.401    -5.906
   6     -44.182    38.264     5.918    -6.238    45.566   -29.221
   7     -44.182    38.265     5.918     6.210    45.566    29.219
   8      -1.413     6.134    -4.720   -37.892     0.403     5.906
   9       4.952     7.873   -12.825    35.882    -0.677     6.784
  10       1.440    -8.677     7.238   -13.412     8.241   -30.131
  11       4.953     7.871   -12.823   -35.899    -0.681    -6.784
  12       1.440    -8.680     7.240    13.400     8.244    30.135
  13      -2.868     0.221     2.647   -13.887    -9.304    25.360
  14     -39.302    41.287    -1.985     0.670   -42.477    33.896
  15      -2.869     0.224     2.645    13.865    -9.303   -25.361
  16     -39.302    41.287    -1.985    -0.689   -42.482   -33.895
  17       6.829    14.429   -21.258    18.751    -7.828     4.819
  18      12.438     9.819   -22.257   -23.768    11.143    10.075
  19     -19.699    10.380     9.319    -0.228     5.120    -3.986
  20       6.829    14.429   -21.258   -18.752    -7.827    -4.819
  21      12.438     9.819   -22.257    23.768    11.143   -10.075
  22     -19.699    10.380     9.319     0.227     5.120     3.986
  23      13.653    -6.672    -6.981    -5.999     1.150     1.458
  24      13.653    -6.673    -6.980     6.014     1.147    -1.457
```

For an error bar it is repeated in LAK+U, on a 5×4×3 mesh of k-points. Its settings, its last cycles and its gradients are:

```
ENCUT = 600
LASPH = True
EDIFF = 4.8e-06
ISMEAR = 0
SIGMA = 0.03
ISPIN = 2
LDAU = True
LDAUL = -1 -1 -1 2
LDAUU = 0.0 0.0 0.0 2.2
METAGGA = LAK
LEFG = True
LHYPERFINE = True
NGYROMAG = 1 1 1 1

       N       E                     dE             d eps       ncg     rms          rms(c)
DAV:  19    -0.146919663664E+03    0.20480E-04   -0.20607E-05 15528   0.328E-02    0.122E-02
DAV:  20    -0.146919654536E+03    0.91276E-05   -0.35256E-06 11464   0.383E-02    0.589E-03
DAV:  21    -0.146919651131E+03    0.34048E-05   -0.38789E-06 10984   0.282E-02
   1 F= -.14691965E+03 E0= -.14691965E+03  d E =-.617185E-19  mag=     6.0000

Electric field gradients (V/A^2)
---------------------------------------------------------------------
 ion       V_xx      V_yy      V_zz      V_xy      V_xz      V_yz
---------------------------------------------------------------------
   1      -1.970    -9.557    11.527     7.342   -15.779   -12.789
   2      -1.970    -9.557    11.527    -7.340   -15.779    12.790
   3      -4.155    -8.790    12.945    -7.568    14.485   -13.713
   4      -4.155    -8.790    12.945     7.569    14.486    13.712
   5       0.796     5.155    -5.952    39.452     0.025    -3.049
   6     -43.821    39.165     4.656    -5.583    43.208   -28.681
   7     -43.821    39.165     4.656     5.560    43.208    28.679
   8       0.795     5.157    -5.952   -39.469     0.027     3.050
   9       7.267     5.995   -13.262    37.663    -0.452     4.548
  10       2.335    -9.892     7.558   -15.659    10.201   -29.229
  11       7.268     5.992   -13.260   -37.677    -0.455    -4.549
  12       2.336    -9.896     7.560    15.648    10.204    29.232
  13      -1.665    -1.472     3.137   -16.221   -11.087    25.117
  14     -39.173    41.729    -2.556     1.798   -40.031    33.351
  15      -1.666    -1.470     3.136    16.203   -11.086   -25.119
  16     -39.173    41.729    -2.556    -1.813   -40.036   -33.351
  17       7.001    14.388   -21.389    18.788    -7.633     4.564
  18      12.550     9.562   -22.112   -23.839    10.990     9.885
  19     -18.950     9.837     9.113    -0.373     5.053    -3.752
  20       7.001    14.388   -21.389   -18.790    -7.633    -4.564
  21      12.550     9.563   -22.112    23.839    10.990    -9.885
  22     -18.950     9.837     9.113     0.372     5.053     3.752
  23      15.373    -8.444    -6.929    -5.685     1.117     1.266
  24      15.373    -8.444    -6.929     5.702     1.113    -1.264
```

In r²SCAN, every nucleus was given a gyromagnetic ratio of 1 MHz/T, so a coupling in MHz, times half of the cell's moment of 6.000 μB, is a field in tesla.

```
Fermi contact (isotropic) hyperfine coupling parameter (MHz)
 -------------------------------------------------------------
  ion      A_pw      A_1PS     A_1AE     A_1c      A_tot
 -------------------------------------------------------------
   1       0.006     0.006     0.262    -0.003     0.262
   2       0.006     0.006     0.262    -0.003     0.262
   3       0.006     0.006     0.270    -0.004     0.270
   4       0.006     0.006     0.270    -0.004     0.270
   5      -0.048    -0.048    -0.094     0.048    -0.094
   6       0.052     0.052     0.107    -0.050     0.107
   7       0.052     0.052     0.107    -0.050     0.107
   8      -0.048    -0.048    -0.094     0.048    -0.094
   9      -0.042    -0.042    -0.072     0.043    -0.072
  10      -0.009    -0.009     0.056     0.014     0.056
  11      -0.042    -0.042    -0.072     0.043    -0.072
  12      -0.009    -0.009     0.056     0.014     0.056
  13      -0.018    -0.018     0.049     0.024     0.049
  14       0.045     0.046     0.116    -0.043     0.116
  15      -0.018    -0.018     0.049     0.024     0.049
  16       0.045     0.046     0.116    -0.043     0.116
  17       0.001     0.001     0.024    -0.000     0.024
  18       0.002     0.002     0.058    -0.001     0.058
  19       0.002     0.002     0.087     0.001     0.087
  20       0.001     0.001     0.024    -0.000     0.024
  21       0.002     0.002     0.058    -0.001     0.058
  22       0.002     0.002     0.087     0.001     0.087
  23      11.909    11.903    12.540   -18.658    12.546
  24      11.909    11.903    12.540   -18.658    12.546

Dipolar hyperfine coupling parameters (MHz)
 ---------------------------------------------------------------------
  ion      A_xx      A_yy      A_zz      A_xy      A_xz      A_yz
 ---------------------------------------------------------------------
   1      -0.078     0.083    -0.005    -0.043    -0.036     0.110
   2      -0.078     0.083    -0.005     0.043    -0.036    -0.110
   3      -0.075     0.087    -0.012     0.047     0.039     0.103
   4      -0.075     0.087    -0.012    -0.047     0.039    -0.103
   5       0.089    -0.089    -0.001     0.002    -0.038     0.178
   6       0.017    -0.001    -0.016     0.025    -0.086    -0.028
   7       0.017    -0.001    -0.016    -0.025    -0.086     0.028
   8       0.090    -0.089    -0.001    -0.002    -0.038    -0.178
   9       0.094    -0.130     0.036     0.003     0.039    -0.163
  10       0.024    -0.040     0.016    -0.126     0.007     0.155
  11       0.094    -0.130     0.036    -0.003     0.039     0.163
  12       0.024    -0.040     0.016     0.126     0.007    -0.155
  13       0.004    -0.066     0.062    -0.117    -0.012    -0.144
  14      -0.027     0.010     0.017     0.029     0.079     0.024
  15       0.004    -0.066     0.062     0.117    -0.012     0.144
  16      -0.027     0.010     0.017    -0.029     0.079    -0.024
  17       0.011    -0.006    -0.005    -0.026     0.030    -0.017
  18       0.006    -0.019     0.013     0.022    -0.038    -0.012
  19       0.021    -0.025     0.004    -0.010     0.001     0.003
  20       0.011    -0.006    -0.005     0.026     0.030     0.017
  21       0.006    -0.019     0.013    -0.022    -0.038     0.012
  22       0.021    -0.025     0.004     0.010     0.001    -0.003
  23       0.346    -0.314    -0.033     0.038    -0.000    -0.014
  24       0.346    -0.314    -0.033    -0.038    -0.000     0.014
```

In LAK, every nucleus was given a gyromagnetic ratio of 1 MHz/T, so a coupling in MHz, times half of the cell's moment of 6.000 μB, is a field in tesla.

```
Fermi contact (isotropic) hyperfine coupling parameter (MHz)
 -------------------------------------------------------------
  ion      A_pw      A_1PS     A_1AE     A_1c      A_tot
 -------------------------------------------------------------
   1       0.006     0.006     0.277    -0.004     0.277
   2       0.006     0.006     0.277    -0.004     0.277
   3       0.006     0.006     0.284    -0.004     0.284
   4       0.006     0.006     0.284    -0.004     0.284
   5      -0.036    -0.035    -0.017     0.038    -0.018
   6       0.074     0.075     0.314    -0.063     0.314
   7       0.074     0.075     0.314    -0.063     0.314
   8      -0.036    -0.035    -0.017     0.038    -0.018
   9      -0.030    -0.029     0.012     0.034     0.011
  10       0.007     0.008     0.159     0.001     0.158
  11      -0.030    -0.029     0.012     0.034     0.011
  12       0.007     0.008     0.159     0.001     0.158
  13      -0.002    -0.001     0.146     0.011     0.146
  14       0.066     0.067     0.320    -0.054     0.319
  15      -0.002    -0.001     0.146     0.011     0.146
  16       0.066     0.067     0.320    -0.054     0.319
  17       0.001     0.001     0.023    -0.000     0.023
  18       0.002     0.001     0.058    -0.000     0.058
  19       0.002     0.002     0.089     0.001     0.089
  20       0.001     0.001     0.023    -0.000     0.023
  21       0.002     0.001     0.058    -0.000     0.058
  22       0.002     0.002     0.089     0.001     0.089
  23      12.019    12.011    15.257   -18.737    15.265
  24      12.019    12.011    15.257   -18.737    15.265

Dipolar hyperfine coupling parameters (MHz)
 ---------------------------------------------------------------------
  ion      A_xx      A_yy      A_zz      A_xy      A_xz      A_yz
 ---------------------------------------------------------------------
   1      -0.079     0.084    -0.006    -0.042    -0.036     0.109
   2      -0.079     0.084    -0.006     0.042    -0.036    -0.109
   3      -0.076     0.088    -0.012     0.046     0.039     0.102
   4      -0.076     0.088    -0.012    -0.046     0.039    -0.102
   5       0.067    -0.077     0.010    -0.004    -0.027     0.142
   6       0.017    -0.013    -0.004     0.015    -0.072    -0.047
   7       0.017    -0.013    -0.004    -0.015    -0.072     0.047
   8       0.067    -0.077     0.010     0.004    -0.027    -0.142
   9       0.072    -0.108     0.037    -0.006     0.030    -0.128
  10       0.016    -0.014    -0.002    -0.096    -0.004     0.134
  11       0.072    -0.108     0.037     0.006     0.030     0.128
  12       0.016    -0.014    -0.002     0.096    -0.004    -0.134
  13      -0.003    -0.036     0.039    -0.086    -0.003    -0.128
  14      -0.023     0.006     0.018     0.013     0.065     0.042
  15      -0.003    -0.036     0.039     0.086    -0.003     0.128
  16      -0.023     0.006     0.018    -0.013     0.065    -0.042
  17       0.010    -0.005    -0.005    -0.024     0.028    -0.014
  18       0.005    -0.018     0.013     0.021    -0.036    -0.010
  19       0.019    -0.021     0.003    -0.010     0.001     0.003
  20       0.010    -0.005    -0.005     0.024     0.028     0.014
  21       0.005    -0.018     0.013    -0.021    -0.036     0.010
  22       0.019    -0.021     0.003     0.010     0.001    -0.003
  23       0.293    -0.267    -0.026     0.033     0.000    -0.012
  24       0.293    -0.267    -0.026    -0.033     0.000     0.012
```

At Cr1, atom 23 of the table, the tensor's principal values are -5.83, -9.49 and 15.32 V/Å². As 1 V/Å² is 10²⁰ V/m², Vzz = 1.532×10²¹ V/m², and η = |-0.583 − (-0.949)|/1.532 = 0.24. Its coupling is C_Q = eQVzz/h = 0.02418 × (-150) × (1.532) = -5.556 MHz.

| Site | Atoms | Vzz (10²¹ V/m²) | η |
| --- | --- | --- | --- |
| B1 | 2 | +2.752 ± 0.023 | 0.13 ± <0.01 |
| B2 | 2 | +2.769 ± 0.021 | 0.11 ± <0.01 |
| O1 | 2 | +4.080 ± 0.179 | 0.78 ± 0.06 |
| O2 | 2 | -7.201 ± 0.196 | 0.79 ± 0.01 |
| O3 | 2 | +4.269 ± 0.176 | 0.45 ± 0.02 |
| O4 | 2 | +3.667 ± 0.141 | 0.79 ± 0.06 |
| O5 | 2 | +3.407 ± 0.181 | 0.45 ± 0.03 |
| O6 | 2 | -7.056 ± 0.194 | 0.82 ± 0.01 |
| K1 | 2 | +2.979 ± 0.009 | 0.75 ± 0.02 |
| K2 | 2 | +3.496 ± 0.001 | 0.90 ± 0.02 |
| K3 | 2 | -2.058 ± 0.075 | 0.39 ± 0.01 |
| Cr1 | 2 | +1.532 ± 0.137 | 0.24 ± <0.01 |

| Site | Nucleus | C_Q (MHz) | Lines with no applied or hyperfine field (MHz) |
| --- | --- | --- | --- |
| B1 | ¹¹B | +2.70 ± 0.02 | 1.35 |
| B2 | ¹¹B | +2.72 ± 0.02 | 1.36 |
| O1 | ¹⁷O | -2.53 ± 0.11 | 0.57, 0.69 |
| O2 | ¹⁷O | +4.46 ± 0.12 | 1.02, 1.22 |
| O3 | ¹⁷O | -2.64 ± 0.11 | 0.48, 0.76 |
| O4 | ¹⁷O | -2.27 ± 0.09 | 0.52, 0.62 |
| O5 | ¹⁷O | -2.11 ± 0.11 | 0.38, 0.61 |
| O6 | ¹⁷O | +4.37 ± 0.12 | 1.03, 1.19 |
| K1 | ³⁹K | +4.34 ± 0.01 | 2.37 |
| K2 | ³⁹K | +5.10 ± <0.01 | 2.87 |
| K3 | ³⁹K | -3.00 ± 0.11 | 1.54 |
| Cr1 | ⁵³Cr | -5.56 ± 0.50 | 2.80 |

A contact field is the valence coupling A_tot and the core's A_1c together. The table's values are r²SCAN's, but for its last column. At Cr1 the field is (12.546 + (-18.658)) × 3.000 = -18.34 T. A negative field opposes the cell's net magnetic moment. Moments are those inside a sphere round each atom.

| Site | Moment (μB) | Valence part (T) | Core part (T) | Contact field (T) | Largest dipolar part (T) | Contact field in LAK (T) |
| --- | --- | --- | --- | --- | --- | --- |
| B1 | +0.004 | +0.79 | -0.01 | +0.78 ± 0.04 | +0.51 | +0.82 |
| B2 | +0.004 | +0.81 | -0.01 | +0.80 ± 0.04 | +0.50 | +0.84 |
| O1 | -0.008 | -0.28 | +0.14 | -0.14 ± 0.20 | -0.69 | +0.06 |
| O2 | +0.008 | +0.32 | -0.15 | +0.17 ± 0.58 | +0.30 | +0.75 |
| O3 | -0.007 | -0.22 | +0.13 | -0.09 ± 0.22 | -0.69 | +0.13 |
| O4 | -0.002 | +0.17 | +0.04 | +0.21 ± 0.27 | -0.65 | +0.48 |
| O5 | -0.004 | +0.15 | +0.07 | +0.22 ± 0.25 | -0.64 | +0.47 |
| O6 | +0.007 | +0.35 | -0.13 | +0.22 ± 0.58 | +0.28 | +0.79 |
| K1 | +0.001 | +0.07 | +0.00 | +0.07 ± <0.01 | +0.15 | +0.07 |
| K2 | +0.001 | +0.17 | +0.00 | +0.17 ± <0.01 | +0.17 | +0.17 |
| K3 | +0.000 | +0.26 | +0.00 | +0.26 ± 0.01 | -0.08 | +0.27 |
| Cr1 | +2.491 | +37.64 | -55.98 | -18.34 ± 7.92 | +1.04 | -10.42 |

## KBO2, a competing phase

Within 0.02 Å its space group is R-3c, and its cell of 24 atoms has these vectors in Å, which fix x, y and z: a₁ = (0.0000, 0.0000, 7.0854); a₂ = (0.0000, -7.3371, 2.3618); a₃ = (6.3541, 3.6686, 2.3618). Each atom's number in VASP's tables for this cell (a supercell has its own), its site and its fractional coordinates are:

```
  1 B1    0.13640 0.22721 0.11360
  2 B1    0.86360 0.77279 0.88640
  3 B1    0.75000 0.11360 0.88640
  4 B1    0.63640 0.11360 0.22721
  5 B1    0.25000 0.88640 0.11360
  6 B1    0.36360 0.88640 0.77279
  7 O1    0.14130 0.10870 0.21740
  8 O1    0.25000 0.10870 0.89130
  9 O1    0.64130 0.21740 0.10870
 10 O1    0.35870 0.78260 0.89130
 11 O1    0.85870 0.89130 0.78260
 12 O1    0.75000 0.89130 0.10870
 13 O2    0.46681 0.78319 0.56637
 14 O2    0.25000 0.78319 0.21681
 15 O2    0.03319 0.43363 0.21681
 16 O2    0.53319 0.21681 0.43363
 17 O2    0.75000 0.21681 0.78319
 18 O2    0.96681 0.56637 0.78319
 19 K1    0.18907 0.12187 0.56093
 20 K1    0.75000 0.43907 0.56093
 21 K1    0.31093 0.43907 0.87813
 22 K1    0.81093 0.87813 0.43907
 23 K1    0.25000 0.56093 0.43907
 24 K1    0.68907 0.56093 0.12187
```

| Site | Atoms in the cell | Neighbours (within 1.2 times either atom's nearest, as they are or scaled by covalent radii, with no atom but hydrogen between; a cation among anions lists only those) |
| --- | --- | --- |
| B1 | 6 | 3 O at 1.31–1.41 Å |
| O1 | 6 | 2 B at 1.41 Å; 2 K at 2.74 Å |
| O2 | 6 | 1 B at 1.31 Å; 5 K at 2.75–2.82 Å |
| K1 | 6 | 7 O at 2.74–2.82 Å |

The main run is in r²SCAN, on a 4×4×4 mesh of k-points. Its settings, its last cycles and its gradients are:

```
ENCUT = 600
LASPH = True
EDIFF = 4.8e-06
ISMEAR = 0
SIGMA = 0.03
METAGGA = R2SCAN
LEFG = True

       N       E                     dE             d eps       ncg     rms          rms(c)
DAV:   7    -0.226325891890E+03    0.22771E-03   -0.84773E-04  3728   0.205E-01    0.803E-02
DAV:   8    -0.226325867220E+03    0.24670E-04   -0.36322E-04  3632   0.995E-02    0.179E-02
DAV:   9    -0.226325870509E+03   -0.32897E-05   -0.19763E-05  2816   0.326E-02
   1 F= -.22632587E+03 E0= -.22632587E+03  d E =-.160533E-18

Electric field gradients (V/A^2)
---------------------------------------------------------------------
 ion       V_xx      V_yy      V_zz      V_xy      V_xz      V_yz
---------------------------------------------------------------------
   1      -8.100   -17.783    25.883     8.384    -0.018    -0.009
   2      -8.100   -17.783    25.883     8.384    -0.018    -0.009
   3      -8.099   -17.785    25.884    -8.389     0.011    -0.006
   4     -22.623    -3.260    25.883    -0.001    -0.001     0.020
   5      -8.099   -17.785    25.884    -8.389     0.011    -0.006
   6     -22.623    -3.260    25.883    -0.001    -0.001     0.020
   7     -57.494    78.500   -21.006     0.013     0.013     0.639
   8      44.490   -23.487   -21.003   -58.876     0.557    -0.324
   9      44.486   -23.479   -21.007    58.891    -0.548    -0.334
  10      44.486   -23.479   -21.007    58.891    -0.548    -0.334
  11     -57.494    78.500   -21.006     0.013     0.013     0.639
  12      44.490   -23.487   -21.003   -58.876     0.557    -0.324
  13      37.339   -69.161    31.823    -0.002    -0.007     0.819
  14     -42.542    10.718    31.824    46.119     0.703    -0.408
  15     -42.540    10.717    31.823   -46.120    -0.715    -0.407
  16      37.339   -69.161    31.823    -0.002    -0.007     0.819
  17     -42.542    10.718    31.824    46.119     0.703    -0.408
  18     -42.540    10.717    31.823   -46.120    -0.715    -0.407
  19       0.487    -0.256    -0.230     0.647     0.384     0.220
  20       0.487    -0.257    -0.230    -0.645    -0.382     0.220
  21      -0.629     0.858    -0.228     0.002     0.001    -0.440
  22       0.487    -0.256    -0.230     0.647     0.384     0.220
  23       0.487    -0.257    -0.230    -0.645    -0.382     0.220
  24      -0.629     0.858    -0.228     0.002     0.001    -0.440
```

For an error bar it is repeated in LAK, on a 4×4×4 mesh of k-points. Its settings, its last cycles and its gradients are:

```
ENCUT = 600
LASPH = True
EDIFF = 4.8e-06
ISMEAR = 0
SIGMA = 0.03
METAGGA = LAK
LEFG = True

       N       E                     dE             d eps       ncg     rms          rms(c)
DAV:   8    -0.160414169423E+03    0.76566E-04   -0.26190E-04  3928   0.147E-01    0.321E-02
DAV:   9    -0.160414171338E+03   -0.19153E-05   -0.23570E-04  3824   0.902E-02    0.138E-02
DAV:  10    -0.160414174654E+03   -0.33153E-05   -0.88045E-06  2272   0.274E-02
   1 F= -.16041417E+03 E0= -.16041417E+03  d E =-.196370E-20

Electric field gradients (V/A^2)
---------------------------------------------------------------------
 ion       V_xx      V_yy      V_zz      V_xy      V_xz      V_yz
---------------------------------------------------------------------
   1      -8.205   -17.931    26.136     8.422    -0.005    -0.002
   2      -8.205   -17.931    26.136     8.422    -0.005    -0.002
   3      -8.204   -17.933    26.137    -8.425    -0.001     0.001
   4     -22.793    -3.344    26.136    -0.001    -0.001     0.005
   5      -8.204   -17.933    26.137    -8.425    -0.001     0.001
   6     -22.793    -3.344    26.136    -0.001    -0.001     0.005
   7     -56.917    77.933   -21.016     0.011     0.011     0.515
   8      44.210   -23.197   -21.013   -58.381     0.451    -0.262
   9      44.207   -23.191   -21.016    58.395    -0.442    -0.270
  10      44.207   -23.191   -21.016    58.395    -0.442    -0.270
  11     -56.917    77.933   -21.016     0.011     0.011     0.515
  12      44.210   -23.197   -21.013   -58.381     0.451    -0.262
  13      38.597   -68.755    30.158    -0.001    -0.006     0.509
  14     -41.923    11.764    30.159    46.489     0.436    -0.254
  15     -41.921    11.763    30.158   -46.488    -0.445    -0.252
  16      38.597   -68.755    30.158    -0.001    -0.006     0.509
  17     -41.923    11.764    30.159    46.489     0.436    -0.254
  18     -41.921    11.763    30.158   -46.488    -0.445    -0.252
  19       0.523    -0.130    -0.393     0.570     0.217     0.124
  20       0.524    -0.131    -0.393    -0.567    -0.215     0.124
  21      -0.459     0.850    -0.391     0.002     0.001    -0.248
  22       0.523    -0.130    -0.393     0.570     0.217     0.124
  23       0.524    -0.131    -0.393    -0.567    -0.215     0.124
  24      -0.459     0.850    -0.391     0.002     0.001    -0.248
```

At O1, atom 7 of the table, the tensor's principal values are -21.01, -57.49 and 78.50 V/Å². As 1 V/Å² is 10²⁰ V/m², Vzz = 7.850×10²¹ V/m², and η = |-2.101 − (-5.749)|/7.850 = 0.46. Its coupling is C_Q = eQVzz/h = 0.02418 × (-25.6) × (7.850) = -4.859 MHz.

| Site | Atoms | Vzz (10²¹ V/m²) | η |
| --- | --- | --- | --- |
| B1 | 6 | +2.588 ± 0.025 | 0.75 ± <0.01 |
| O1 | 6 | +7.850 ± 0.057 | 0.46 ± <0.01 |
| O2 | 6 | -6.917 ± 0.041 | 0.08 ± 0.04 |
| K1 | 6 | +0.102 ± 0.012 | 0.24 ± 0.22 |

| Site | Nucleus | C_Q (MHz) | Lines with no applied or hyperfine field (MHz) |
| --- | --- | --- | --- |
| B1 | ¹¹B | +2.54 ± 0.02 | 1.38 |
| O1 | ¹⁷O | -4.86 ± 0.04 | 0.88, 1.40 |
| O2 | ¹⁷O | +4.28 ± 0.03 | 0.65, 1.28 |
| K1 | ³⁹K | +0.148 ± 0.017 | 0.075 |

## KCrO2, a competing phase

Within 0.02 Å its space group is P63/mmc, and its cell of 8 atoms has these vectors in Å, which fix x, y and z: a₁ = (3.0454, 0.0000, 0.0000); a₂ = (-1.5227, 2.6374, 0.0000); a₃ = (0.0000, 0.0000, 11.8113). Each atom's number in VASP's tables for this cell (a supercell has its own), its site and its fractional coordinates are:

```
  1 O1    0.33333 0.66667 0.41443
  2 O1    0.66667 0.33333 0.58557
  3 O1    0.66667 0.33333 0.91443
  4 O1    0.33333 0.66667 0.08557
  5 K1    0.33333 0.66667 0.75000
  6 K1    0.66667 0.33333 0.25000
  7 Cr1   0.00000 0.00000 0.00000
  8 Cr1   0.00000 0.00000 0.50000
```

| Site | Atoms in the cell | Neighbours (within 1.2 times either atom's nearest, as they are or scaled by covalent radii, with no atom but hydrogen between; a cation among anions lists only those) |
| --- | --- | --- |
| O1 | 4 | 3 Cr at 2.03 Å; 3 K at 2.62 Å |
| K1 | 2 | 6 O at 2.62 Å |
| Cr1 | 2 | 6 O at 2.03 Å |

The main run is in r²SCAN+U, on a 9×9×2 mesh of k-points. Its settings, its last cycles and its gradients are:

```
ENCUT = 600
LASPH = True
EDIFF = 1.6e-06
ISMEAR = 0
SIGMA = 0.03
ISPIN = 2
LDAU = True
LDAUL = -1 -1 2
LDAUU = 0.0 0.0 2.2
METAGGA = R2SCAN
LEFG = True
LHYPERFINE = True
NGYROMAG = 1 1 1

       N       E                     dE             d eps       ncg     rms          rms(c)
DAV:  16    -0.897196217832E+02   -0.14262E-03   -0.26856E-04  8464   0.380E-01    0.317E-02
DAV:  17    -0.897196203949E+02    0.13883E-05   -0.36864E-05  8616   0.861E-02    0.304E-02
DAV:  18    -0.897196191035E+02    0.12913E-05   -0.94015E-06  5736   0.905E-02
   1 F= -.89719619E+02 E0= -.89719619E+02  d E =-.355167E-29  mag=     6.0000

Electric field gradients (V/A^2)
---------------------------------------------------------------------
 ion       V_xx      V_yy      V_zz      V_xy      V_xz      V_yz
---------------------------------------------------------------------
   1      11.821    11.792   -23.613    -0.025    -0.002    -0.004
   2      11.821    11.791   -23.612    -0.025    -0.002    -0.004
   3      11.821    11.792   -23.612    -0.025    -0.002    -0.004
   4      11.821    11.792   -23.613    -0.025    -0.002    -0.004
   5      37.650    37.650   -75.300    -0.000    -0.000    -0.000
   6      37.650    37.650   -75.300    -0.000     0.000     0.000
   7      -9.602    -9.586    19.188     0.013     0.001     0.002
   8      -9.602    -9.586    19.188     0.014     0.001     0.002
```

For an error bar it is repeated in LAK+U, on a 9×9×2 mesh of k-points. Its settings, its last cycles and its gradients are:

```
ENCUT = 600
LASPH = True
EDIFF = 1.6e-06
ISMEAR = 0
SIGMA = 0.03
ISPIN = 2
LDAU = True
LDAUL = -1 -1 2
LDAUU = 0.0 0.0 2.2
METAGGA = LAK
LEFG = True
LHYPERFINE = True
NGYROMAG = 1 1 1

       N       E                     dE             d eps       ncg     rms          rms(c)
DAV:  20    -0.399400315500E+02    0.60182E-05   -0.20369E-06  4304   0.523E-02    0.421E-03
DAV:  21    -0.399400366973E+02   -0.51472E-05   -0.26481E-06  4280   0.315E-02    0.320E-03
DAV:  22    -0.399400371014E+02   -0.40409E-06   -0.77727E-07  3480   0.236E-02
   1 F= -.39940037E+02 E0= -.39940037E+02  d E =-.258434E-16  mag=     6.0000

Electric field gradients (V/A^2)
---------------------------------------------------------------------
 ion       V_xx      V_yy      V_zz      V_xy      V_xz      V_yz
---------------------------------------------------------------------
   1      11.246    11.223   -22.469    -0.021    -0.002    -0.004
   2      11.247    11.222   -22.469    -0.020    -0.002    -0.003
   3      11.246    11.223   -22.469    -0.021    -0.002    -0.003
   4      11.247    11.223   -22.469    -0.021    -0.002    -0.003
   5      37.949    37.949   -75.898    -0.001    -0.000    -0.000
   6      37.949    37.949   -75.898    -0.001    -0.000    -0.000
   7     -10.455   -10.436    20.891     0.016     0.001     0.002
   8     -10.455   -10.436    20.891     0.017     0.001     0.002
```

In r²SCAN, every nucleus was given a gyromagnetic ratio of 1 MHz/T, so a coupling in MHz, times half of the cell's moment of 6.000 μB, is a field in tesla.

```
Fermi contact (isotropic) hyperfine coupling parameter (MHz)
 -------------------------------------------------------------
  ion      A_pw      A_1PS     A_1AE     A_1c      A_tot
 -------------------------------------------------------------
   1       0.059     0.059     0.181    -0.052     0.180
   2       0.059     0.059     0.181    -0.052     0.180
   3       0.059     0.059     0.181    -0.052     0.180
   4       0.059     0.059     0.181    -0.052     0.180
   5       0.001     0.000     0.065     0.006     0.065
   6       0.001     0.000     0.065     0.006     0.065
   7      11.850    11.843    14.660   -18.525    14.667
   8      11.850    11.843    14.660   -18.525    14.667

Dipolar hyperfine coupling parameters (MHz)
 ---------------------------------------------------------------------
  ion      A_xx      A_yy      A_zz      A_xy      A_xz      A_yz
 ---------------------------------------------------------------------
   1      -0.082    -0.082     0.164    -0.000     0.000     0.000
   2      -0.082    -0.082     0.164    -0.000    -0.000    -0.000
   3      -0.082    -0.082     0.164    -0.000     0.000     0.000
   4      -0.082    -0.082     0.164    -0.000    -0.000    -0.000
   5      -0.059    -0.059     0.119     0.000    -0.000    -0.000
   6      -0.059    -0.059     0.119     0.000     0.000     0.000
   7      -0.122    -0.122     0.243     0.000     0.000     0.000
   8      -0.122    -0.122     0.243     0.000     0.000     0.000
```

In LAK, every nucleus was given a gyromagnetic ratio of 1 MHz/T, so a coupling in MHz, times half of the cell's moment of 6.000 μB, is a field in tesla.

```
Fermi contact (isotropic) hyperfine coupling parameter (MHz)
 -------------------------------------------------------------
  ion      A_pw      A_1PS     A_1AE     A_1c      A_tot
 -------------------------------------------------------------
   1       0.110     0.113     0.510    -0.092     0.507
   2       0.110     0.113     0.510    -0.092     0.507
   3       0.110     0.113     0.510    -0.092     0.507
   4       0.110     0.113     0.510    -0.092     0.507
   5      -0.000    -0.000     0.033     0.007     0.033
   6      -0.000    -0.000     0.033     0.007     0.033
   7      11.966    11.957    17.417   -18.605    17.426
   8      11.966    11.957    17.417   -18.605    17.426

Dipolar hyperfine coupling parameters (MHz)
 ---------------------------------------------------------------------
  ion      A_xx      A_yy      A_zz      A_xy      A_xz      A_yz
 ---------------------------------------------------------------------
   1      -0.063    -0.063     0.125     0.000     0.000     0.000
   2      -0.063    -0.063     0.125     0.000     0.000     0.000
   3      -0.063    -0.063     0.125     0.000     0.000     0.000
   4      -0.063    -0.063     0.125     0.000     0.000     0.000
   5      -0.055    -0.055     0.110     0.000    -0.000    -0.000
   6      -0.055    -0.055     0.110     0.000     0.000     0.000
   7      -0.084    -0.084     0.168     0.000     0.000     0.000
   8      -0.084    -0.084     0.168     0.000     0.000     0.000
```

At Cr1, atom 7 of the table, the tensor's principal values are -9.58, -9.61 and 19.19 V/Å². As 1 V/Å² is 10²⁰ V/m², Vzz = 1.919×10²¹ V/m², and η = |-0.958 − (-0.961)|/1.919 = 0.00. Its coupling is C_Q = eQVzz/h = 0.02418 × (-150) × (1.919) = -6.959 MHz.

| Site | Atoms | Vzz (10²¹ V/m²) | η |
| --- | --- | --- | --- |
| O1 | 4 | -2.361 ± 0.114 | 0.00 ± <0.01 |
| K1 | 2 | -7.530 ± 0.060 | 0.00 ± <0.01 |
| Cr1 | 2 | +1.919 ± 0.170 | 0.00 ± <0.01 |

| Site | Nucleus | C_Q (MHz) | Lines with no applied or hyperfine field (MHz) |
| --- | --- | --- | --- |
| O1 | ¹⁷O | +1.46 ± 0.07 | 0.22, 0.44 |
| K1 | ³⁹K | -10.98 ± 0.09 | 5.49 |
| Cr1 | ⁵³Cr | -6.96 ± 0.62 | 3.48 |

A contact field is the valence coupling A_tot and the core's A_1c together. The table's values are r²SCAN's, but for its last column. At Cr1 the field is (14.667 + (-18.525)) × 3.000 = -11.57 T. A negative field opposes the cell's net magnetic moment. Moments are those inside a sphere round each atom.

| Site | Moment (μB) | Valence part (T) | Core part (T) | Contact field (T) | Largest dipolar part (T) | Contact field in LAK (T) |
| --- | --- | --- | --- | --- | --- | --- |
| O1 | +0.013 | +0.54 | -0.16 | +0.38 ± 0.86 | +0.49 | +1.25 |
| K1 | +0.000 | +0.19 | +0.02 | +0.21 ± 0.09 | +0.36 | +0.12 |
| Cr1 | +2.520 | +44.00 | -55.57 | -11.57 ± 8.04 | +0.73 | -3.54 |

## Pictures

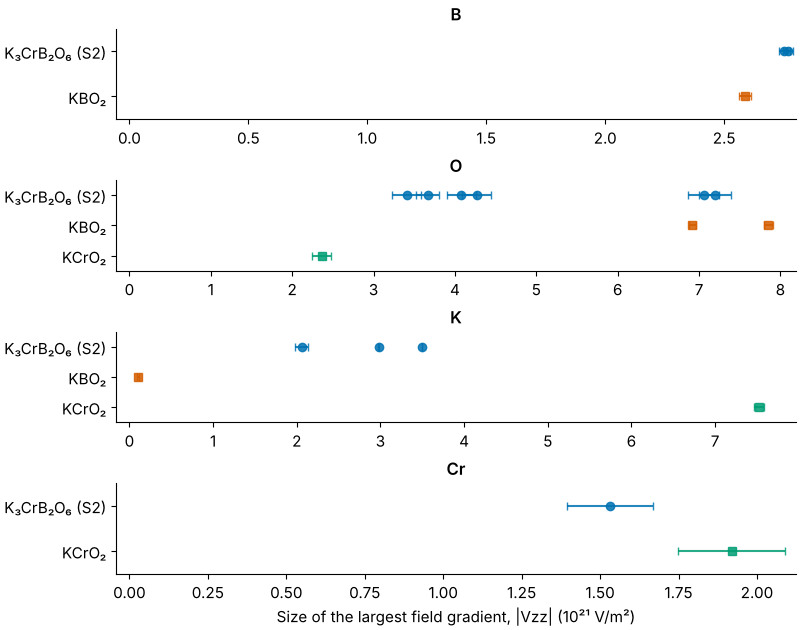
The size of the largest principal field gradient, |Vzz|, at each site of K3CrB2O6 (S2), as circles, and of its competing phases, as squares, in VASP's r²SCAN+U. A bar is the change to LAK. Each element has its own scale.

## Wall times

Each is the whole time from the start to the converged result. Like runs can differ several times over from one machine to another.

```
VASP, r²SCAN+U, field gradients and hyperfine couplings with parallel spins, K3CrB2O6 (S2), 24 atoms, 600 eV, 5×4×3 k-points: 30.2 min on 16 virtual CPU cores (AMD EPYC)
VASP, LAK+U, field gradients and hyperfine couplings with parallel spins, K3CrB2O6 (S2), 24 atoms, 600 eV, 5×4×3 k-points: 14.9 min on 16 virtual CPU cores (AMD EPYC)
VASP, r²SCAN, field gradients, KBO2, 24 atoms, 600 eV, 4×4×4 k-points: 2.1 min on 16 virtual CPU cores (AMD EPYC)
VASP, LAK, field gradients, KBO2, 24 atoms, 600 eV, 4×4×4 k-points: 1.3 min on 16 virtual CPU cores (AMD EPYC)
VASP, r²SCAN+U, field gradients and hyperfine couplings with parallel spins, KCrO2, 8 atoms, 600 eV, 9×9×2 k-points: 1.8 min on 16 virtual CPU cores (AMD EPYC)
VASP, LAK+U, field gradients and hyperfine couplings with parallel spins, KCrO2, 8 atoms, 600 eV, 9×9×2 k-points: 2.3 min on 16 virtual CPU cores (AMD EPYC)
```

## Warnings and later runs

These are from the report's output for this calculation, and apply here too.

Warning: VASP freezes the atoms' inner shells, so their response is missing from its field gradients, and from their ±. In tests with a second program, our DFT code, freezing them usually left the gradients too large at B, often by more than such a ±. Any quadrupole coupling, splitting or resonance there would share that error.

Further known sources of error: the PAW files or their frozen cores.
